# The statistical mechanics of Ce2CuSi3S9F

The nominal charges in Ce2CuSi3S9F are Ce +3, Cu +1, Si +4, S -2 and F -1. This works out the orderings within each of its polymorphs, which polymorph is lowest at each temperature, and whether it would split into other compounds. These energies come from a learned interatomic potential, not from DFT, and are for static structures at zero pressure. Heights are in meV per atom above the lowest state that the search found. A structure is given by its space group, its conventional cell in Å and degrees, and one atom of each site, with its Wyckoff position and fractional coordinates. Wave vectors and meshes refer to the primitive cell that was calculated, which isn't always the one printed. An atom's neighbours are those within 1.2 times the distance of its nearest, with each distance scaled by the two atoms' covalent radii, and any within the sum of those radii.

## Exchanges

The energy in eV to exchange two atoms and relax, from the cheapest to the dearest exchange tried:
In S1, in a cell of 64 atoms: F with S, 0.57 to 1.58; Si with Cu, 1.53 to 4.83; Si with Ce, 2.69 to 5.35; Cu with Ce, 1.37 to 1.96.
In S2, in a cell of 48 atoms: F with S, 0.46 to 1.80; Si with Cu, 1.34 to 4.82; Si with Ce, 1.91 to 5.28; Cu with Ce, 1.19 to 2.89.
In S3, in a cell of 64 atoms: F with S, 1.14 to 2.01; Si with Cu, 1.46 to 4.81; Si with Ce, 2.96 to 5.90; Cu with Ce, 0.75 to 3.05.
In S4, in a cell of 64 atoms: F with S, 0.38 to 1.92; Si with Cu, 1.23 to 5.46; Si with Ce, 2.87 to 5.96; Cu with Ce, 0.92 to 3.48.
In S5, in a cell of 64 atoms: F with S, 0.63 to 2.23; Si with Cu, 1.34 to 5.20; Si with Ce, 2.33 to 5.83; Cu with Ce, 1.46 to 3.19.
In S6, in a cell of 48 atoms: F with S, 0.99 to 1.74; Si with Cu, 2.69 to 4.92; Si with Ce, 2.47 to 5.51; Cu with Ce, 1.48 to 2.75.
In S7, in a cell of 48 atoms: F with S, 1.36 to 1.93; Si with Cu, 1.33 to 4.77; Si with Ce, 1.66 to 5.55; Cu with Ce, 0.80 to 2.83.
In S8, in a cell of 64 atoms: F with S, 0.47 to 2.16; Si with Cu, 1.27 to 5.31; Si with Ce, 3.49 to 5.84; Cu with Ce, 0.40 to 3.24.
In S9, in a cell of 64 atoms: F with S, 0.68 to 2.27; Si with Cu, 1.32 to 5.20; Si with Ce, 3.00 to 5.83; Cu with Ce, 1.62 to 2.90.
In S10, in a cell of 32 atoms: F with S, 1.08 to 2.11; Si with Cu, 1.98 to 3.42; Si with Ce, 1.96 to 5.23; Cu with Ce, 0.78 to 1.73.
In S11, in a cell of 48 atoms: F with S, 0.71 to 1.97; Si with Cu, 2.13 to 4.64; Si with Ce, 2.93 to 6.37; Cu with Ce, 0.76 to 2.69.
In S12, in a cell of 64 atoms: F with S, 1.17 to 1.90; Si with Cu, 1.99 to 4.94; Si with Ce, 2.48 to 5.88; Cu with Ce, 1.60 to 2.31.

## Framework F1

Framework F1 was taken from state S1. In its cell of 64 atoms, F and S share sites, which gives 91390 arrangements. With the shared sites taken as alike it has space group P21, and 4 symmetry operations map the cell on itself. 1513 distinct ones were relaxed. A lattice cluster expansion proposed most of them, by importance sampling, but every energy is the potential's own. In 198 the atoms left the framework as they relaxed.

At 300 K, kT = 0.02585 eV. For F1, the 10 largest terms g exp(−ΔE/kT), with ΔE in eV for the cell of 64 atoms above its lowest ordering, and g the number of arrangements that an ordering stands for:
1 × exp(−0.0000/0.02585) = 1
4 × exp(−0.4067/0.02585) = 5.881e-07
4 × exp(−0.4153/0.02585) = 4.221e-07
4 × exp(−0.4992/0.02585) = 1.644e-08
4 × exp(−0.5689/0.02585) = 1.109e-09
4 × exp(−0.6158/0.02585) = 1.807e-10
4 × exp(−0.7148/0.02585) = 3.924e-12
4 × exp(−0.7326/0.02585) = 1.971e-12
2.598 × exp(−0.7382/0.02585) = 1.032e-12
4 × exp(−0.7590/0.02585) = 7.092e-13
The other 1503 orderings add 1.22e-12.
Z = 1, so F = −kT ln Z = 0.0000 eV for the cell, or 0.00 meV/atom. The mean ΔE is 0.0000 eV, so S = ln Z + ⟨ΔE⟩/kT = 0.000 + 0.000 = 0.000 k for the cell, against ln 91390 = 11.423 k for a random arrangement.

At 900 K, kT = 0.07756 eV. For F1, the 10 largest terms g exp(−ΔE/kT), with ΔE in eV for the cell of 64 atoms above its lowest ordering, and g the number of arrangements that an ordering stands for:
1 × exp(−0.0000/0.07756) = 1
4 × exp(−0.4067/0.07756) = 0.02111
4 × exp(−0.4153/0.07756) = 0.0189
4 × exp(−0.4992/0.07756) = 0.006407
4 × exp(−0.5689/0.07756) = 0.002608
4 × exp(−0.6158/0.07756) = 0.001425
4 × exp(−0.7148/0.07756) = 0.0003974
4 × exp(−0.7326/0.07756) = 0.000316
4 × exp(−0.7590/0.07756) = 0.0002247
4 × exp(−0.7595/0.07756) = 0.0002234
The other 1503 orderings add 0.001141.
Z = 1.053, so F = −kT ln Z = -0.0040 eV for the cell, or -0.06 meV/atom. The mean ΔE is 0.0227 eV, so S = ln Z + ⟨ΔE⟩/kT = 0.051 + 0.292 = 0.344 k for the cell, against ln 91390 = 11.423 k for a random arrangement.

For F1 against temperature: the mean energy and the free energy of the arrangements (meV/atom above the lowest state, without vibrations), their entropy and heat capacity (k per atom), the lowest ordering's share, and the Warren–Cowley parameters of nearest shared sites (F-S), which are negative where unlike neighbours are commoner than by chance. Where the atoms' sizes differ much, that shell can miss the longer bonds, and since the parameters are normalised by the overall composition they can then pass their usual bounds. An ordering's symmetry copies count as arrangements here. A random arrangement's entropy is 0.178 k per atom.
100 K: E 0.0, F 0.0, S 0.000, C 0.000, lowest 100%, α 0.08
200 K: E 0.0, F 0.0, S 0.000, C 0.000, lowest 100%, α 0.08
300 K: E 0.0, F 0.0, S 0.000, C 0.000, lowest 100%, α 0.08
450 K: E 0.0, F 0.0, S 0.000, C 0.000, lowest 100%, α 0.08
600 K: E 0.0, F 0.0, S 0.000, C 0.003, lowest 100%, α 0.08
750 K: E +0.1, F 0.0, S 0.002, C 0.012, lowest 98%, α 0.08
900 K: E +0.4, F -0.1, S 0.005, C 0.026, lowest 95%, α 0.09
1050 K: E +0.8, F -0.2, S 0.011, C 0.046, lowest 89%, α 0.09
1200 K: E +1.5, F -0.4, S 0.018, C 0.067, lowest 80%, α 0.10
1500 K: E +3.8, F -1.1, S 0.038, C 0.108, lowest 59%, α 0.10; 2.8% rests on samples worth 18 independent ones
1800 K: E +7.0, F -2.3, S 0.060, C 0.132, lowest 38%, α 0.10; 9.1% rests on samples worth 36 independent ones

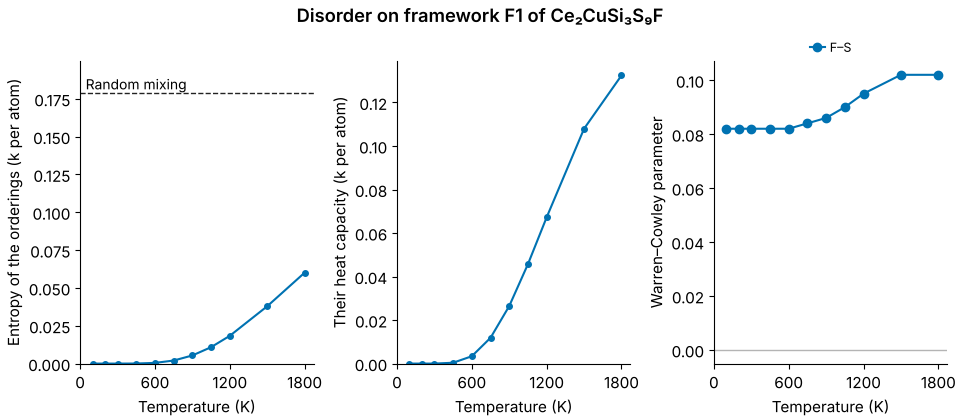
The orderings of framework F1 in equilibrium, without vibrations. Their entropy is 0.000 k per atom at 300 K and 0.005 at 900 K, against 0.178 for random mixing. A negative Warren–Cowley parameter means that unlike neighbours are commoner than by chance.

The lowest ordering of F1:
P21; a 7.061, b 10.923, c 9.582, α 90.0, β 107.7, γ 90.0
Ce 2a 0.092 0.713 0.163
Ce 2a 0.550 0.363 0.124
Si 2a 0.099 0.310 0.203
Si 2a 0.602 0.701 0.222
Si 2a 0.954 0.908 0.452
Cu 2a 0.630 0.587 0.548
S 2a 0.122 0.220 0.599
S 2a 0.034 0.946 0.684
S 2a 0.554 0.068 0.697
S 2a 0.616 0.760 0.666
S 2a 0.670 0.627 0.040
S 2a 0.870 0.182 0.133
S 2a 0.883 0.913 0.979
S 2a 0.447 0.864 0.169
S 2a 0.188 0.921 0.369
F 2a 0.226 0.498 0.610
Ce has 7 or 8 S at 2.82–3.18 Å; Cu has 3 S at 2.22–2.32 Å; Si has 4 S/F at 1.58–2.21 Å.
Volume 22.00 Å³/atom. Energy 0.0 meV/atom.

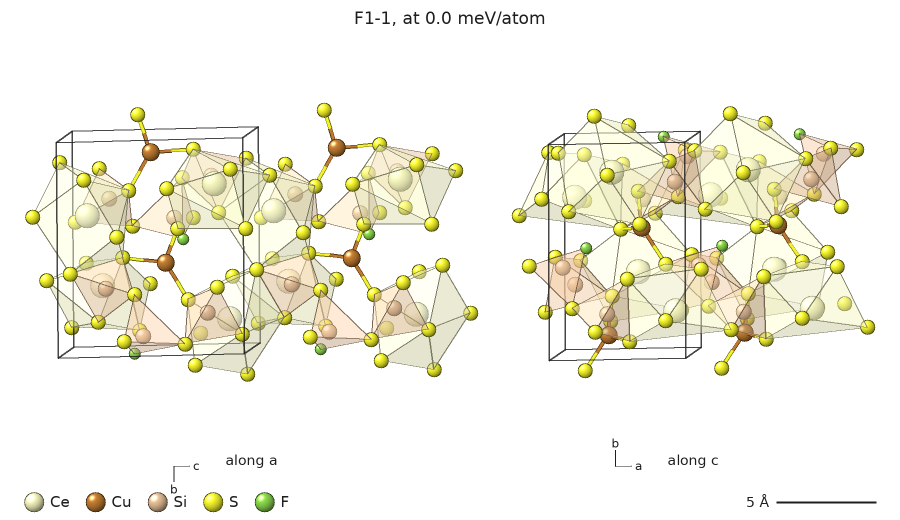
F1-1, at 0.0 meV/atom, seen along a (left) and along c (right), with its conventional cell outlined. Polyhedra are drawn round Ce and Si.

The special quasirandom structure of F1, relaxed:
P1; a 9.940, b 12.707, c 12.846, α 110.0, β 103.7, γ 105.9
Ce 0.211 0.638 0.456
Ce 0.172 0.687 0.897
Ce 0.841 0.887 0.553
Ce 0.811 0.796 0.089
Ce 0.196 0.130 0.953
Ce 0.170 0.205 0.398
Ce 0.864 0.389 0.051
Ce 0.819 0.322 0.596
Si 0.197 0.956 0.152
Si 0.213 0.400 0.203
Si 0.796 0.053 0.352
Si 0.787 0.605 0.280
Si 0.430 0.465 0.029
Si 0.565 0.219 0.274
Si 0.206 0.452 0.649
Si 0.203 0.900 0.694
Si 0.793 0.542 0.839
Si 0.800 0.116 0.796
Si 0.433 0.977 0.539
Si 0.562 0.722 0.781
Cu 0.559 0.533 0.461
Cu 0.451 0.785 0.230
Cu 0.488 0.975 0.019
Cu 0.444 0.282 0.729
S 0.610 0.185 0.120
S 0.387 0.620 0.044
S 0.617 0.111 0.368
S 0.689 0.071 0.614
S 0.312 0.650 0.712
S 0.394 0.380 0.146
S 0.715 0.867 0.290
S 0.651 0.651 0.371
S 0.358 0.883 0.123
S 0.299 0.433 0.383
S 0.024 0.236 0.100
S 0.114 0.428 0.774
S 0.875 0.988 0.808
S 0.966 0.130 0.518
S 0.019 0.898 0.994
S 0.166 0.546 0.194
S 0.378 0.815 0.391
S 0.637 0.879 0.943
S 0.606 0.713 0.628
S 0.375 0.120 0.542
S 0.613 0.602 0.858
S 0.677 0.538 0.089
S 0.315 0.153 0.214
S 0.408 0.905 0.665
S 0.708 0.356 0.798
S 0.366 0.381 0.619
S 0.257 0.912 0.867
S 0.024 0.739 0.566
S 0.102 0.941 0.277
S 0.886 0.486 0.295
S 0.963 0.621 0.012
S 0.031 0.398 0.488
S 0.146 0.045 0.696
S 0.873 0.582 0.717
S 0.351 0.302 0.877
S 0.646 0.380 0.429
F 0.917 0.728 0.301
F 0.873 0.097 0.268
F 0.709 0.157 0.880
F 0.936 0.246 0.849
Ce has 7 or 8 S/F at 2.69–3.32 Å (uncounted ones from 2.98); Cu has 4 S at 2.27–2.42 Å; Si has 4 S/F at 1.61–2.28 Å.
Volume 21.33 Å³/atom. Energy +46.6 meV/atom.

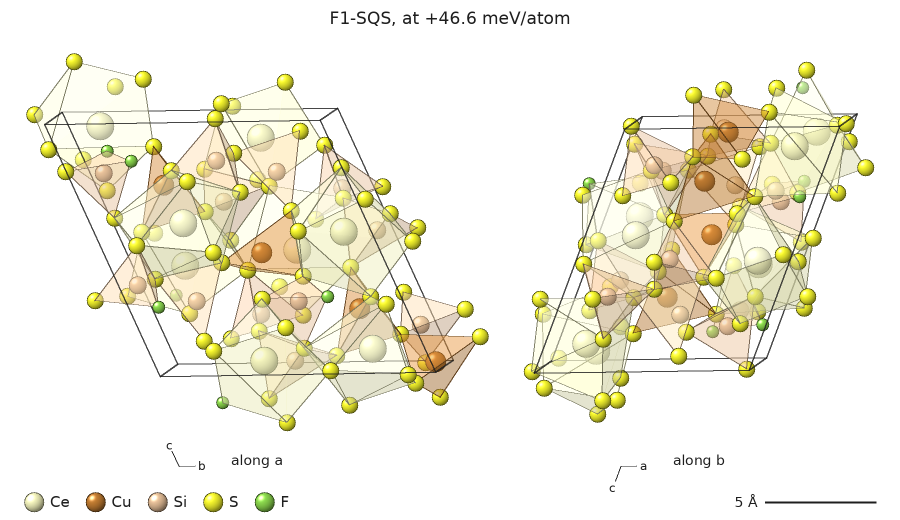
F1-SQS, at +46.6 meV/atom, seen along a (left) and along b (right), with its conventional cell outlined. Polyhedra are drawn round Ce, Cu and Si.

## Competing phases

210 phases of these elements were relaxed in the same potential. They are known or predicted structures, some with an element swapped. The lowest mixture of them with the composition Ce2CuSi3S9F, by shares of the atoms, with formation energies in eV per atom:
0.4643 of Ce3CuSiS7 (P63), -1.8839
0.0804 of CeSiF7 (P21/c), -3.8650
0.3839 of SiS2 (P21/c), -0.7875
0.0714 of Cu2SiS3 (Cc), -0.5946
The mixture's formation energy is -1.5300 and that of the lowest state of Ce2CuSi3S9F is -1.4479 eV per atom, so the crystal lies 82.2 meV/atom above the mixture at 0 K, without zero-point energy. At 0 K in this potential, Ce2CuSi3S9F is unstable against decomposition into Ce3CuSiS7, CeSiF7, SiS2 and Cu2SiS3. A competing phase that the list lacks would raise that height.

Other phases, with the space group that each started in, its formation energy in eV per atom and its height in meV per atom above that mixture's plane, which isn't unique, as the mixture has fewer phases than elements:
Cu5Si2S7 (C2) -0.564, 0
Cu2SiS3 (Cmc21) -0.594, 0
SiS2 (P21/c) -0.786, +1
SiS2 (Ibam) -0.784, +3
Cu2SiS3 (Fdd2) -0.590, +4
SiS2 (P21/c) -0.782, +5
Cu5Si2S7 (Cc) -0.556, +8
Cu3SiS4 (I-42m) -0.529, +12
Cu2SiS3 (Cc) -0.578, +16
Ce2SF4 (R-3m) -3.960, +23
CeSF (P4/nmm) -3.388, +27
Ce4Si3S12 (R3c) -1.721, +30
SiF4 (I-43m) -3.398, +31
Ce4Si3S12 (P21/c) -1.719, +33
Ce6Si4S17 (P-1) -1.769, +35
Ce6CuSi2S14 (P3) -1.910, +37
Ce2SiS5 (P21/c) -1.893, +39
Cu8SiS6 (Pmn21) -0.394, +84
CeCuS2 (P21/c) -1.692, +96
CeS2 (Pnma) -2.132, +104
CeCuS2 (Pnma) -1.682, +105
CeS2 (P21/c) -2.130, +106
Ce10S19 (P42/n) -2.195, +107
Ce2CuS4 (P21/c) -1.867, +113
Ce2SiS5 (P21/c) -1.811, +121
CuS (Cmcm) -0.254, +128
CuS (P63/mmc) -0.254, +128
Ce2S3 (Pnma) -2.479, +140
CeCu3S3 (R-3) -1.051, +142
CeCu3S3 (P-31m) -1.051, +143
Ce3S5 (Pnma) -2.331, +144
Cu3S2 (P-421m) -0.250, +144
Cu7S4 (Pnma) -0.250, +148
Ce2CuS4 (P21/m) -1.828, +151
CeSF (R-3m) -3.263, +152
Cu2S (P21/c) -0.243, +159
Ce2S3 (I-42d) -2.458, +161
Cu2S (P43212) -0.239, +162
Cu2S (Cmcm) -0.238, +164
Cu2S (P21/c) -0.238, +164
CuS (R-3m) -0.211, +170
CeCuS2 (Pnma) -1.607, +180
Ce3Cu2S7 (P63) -1.595, +182
Cu5S4 (I-42m) -0.202, +186
CuS2 (Pa-3) -0.171, +190
CuS2 (Pbca) -0.171, +190
Cu9S5 (R-3m) -0.208, +191
Ce2S3 (P21/m) -2.425, +194
Cu6S5 (Cm) -0.192, +195
CuS2 (Pnnm) -0.166, +195
Cu9S8 (R3m) -0.175, +210
CeCuS2 (P3m1) -1.576, +211
Ce7S12 (P-6) -2.223, +214
CeS3 (P21/m) -1.534, +224
Ce2S5 (P42/nmc) -1.736, +227
CuS (F-43m) -0.154, +227
Ce15S22 (C2/m) -2.420, +230
CeS3 (Cmcm) -1.525, +232
Ce3CuS6 (Cmc21) -1.824, +232
CeS2 (Pnma) -1.974, +262
Ce5S7 (C2/m) -2.427, +288
CeS2 (Fm-3m) -1.934, +302
Ce8S11 (Cmcm) -2.424, +316
S (Fddd) 0.000, +322
S (P2/c) 0.002, +324
S (P21) 0.003, +324
S (P212121) 0.007, +328
Ce3S4 (I-43d) -2.454, +329
CuSiF6 (P-1) -2.815, +348
Cu (Fm-3m) 0.000, +442
Cu (P63/mmc) 0.003, +445
Cu (P63/mmc) 0.008, +450
Ce3S4 (I4/mmm) -2.328, +455
CeCuF5 (C2/c) -3.201, +484
Cu13Si (P-1) -0.020, +513
Ce5S6 (C2/m) -2.381, +551
Cu2SF (Imma) -0.714, +552
Cu8Si (I4/mmm) -0.022, +561
Cu7Si (Fm-3m) -0.031, +570
Cu13Si2 (P-1) -0.021, +591
Cu6Si (R-3m) -0.010, +614
Cu5Si (P-62m) -0.040, +615
CuS2F (C2221) -0.619, +616
Cu4Si (P213) -0.071, +627
Cu15Si4 (I-43d) -0.063, +648
CuSF (P2/m) -0.883, +658
Cu4Si (I4/m) -0.040, +658
CeCuF6 (Fm-3m) -3.044, +663
Cu10Si3 (P63) -0.033, +703
Cu7Si2 (P-3m1) -0.016, +710
Cu3Si (Pmmn) -0.049, +712
Cu3Si (Cmcm) -0.047, +714
Cu3Si (P63/mmc) -0.039, +722
Cu10Si3 (P63/m) 0.017, +754
CeS (Fm-3m) -2.400, +793
CuF2 (P21/c) -1.814, +904
CuF2 (Pbca) -1.795, +924
CeCu9Si4 (I4/mcm) -0.258, +950
CeCu6Si2 (P4/mmm) -0.285, +1065
Ce6SiS5 (C2/m) -2.151, +1158
CeCu5Si (Pnma) -0.217, +1211
CeCu4Si2 (Cmmm) -0.383, +1227
Ce5SiS4 (I4/m) -2.101, +1232
CeCu4Si3 (P4/mmm) -0.338, +1286
Ce4SiS3 (I4/mmm) -2.027, +1341
Cu2F5 (P-1) -1.509, +1373
CeCu2Si2 (I4/mmm) -0.602, +1475
SF4 (P212121) -1.660, +1490
SF4 (P212121) -1.659, +1491
Cu3F8 (P21/c) -1.434, +1491
SF6 (C2/m) -1.846, +1506
SF6 (P-1) -1.846, +1506
SF6 (P-3m1) -1.846, +1506
SF6 (Im-3m) -1.840, +1512
Ce3SiS2 (Immm) -1.885, +1541
CeCu2Si2 (P4/nmm) -0.534, +1544
CuF3 (R-3c) -1.338, +1666
CuF3 (Im-3) -1.319, +1684
CuF3 (P6322) -1.319, +1685
Ce2Cu3Si3 (Amm2) -0.617, +1710
Si (Fd-3m) 0.000, +1720
Si (P63/mmc) 0.014, +1733
CeCu2Si (Cmcm) -0.429, +1738
Ce3Cu4Si4 (Immm) -0.625, +1815
Si (P63/mmc) 0.103, +1823
CeCuSi2 (Cmcm) -0.646, +1840
Ce3Cu4Si4 (Immm) -0.594, +1846
CeCuSi2 (Cmcm) -0.619, +1868
CeCuSi (P63/mmc) -0.643, +2099
CeCuSi (P-6m2) -0.620, +2122
Ce3Cu2Si4 (C2/m) -0.748, +2136
Ce2CuSi3 (Fddd) -0.783, +2172
Ce2CuSi3 (Pmm2) -0.747, +2208
Ce2CuSi3 (Imm2) -0.746, +2208
Ce2CuSi3 (P-6m2) -0.692, +2263
CeSi2 (I41/amd) -0.682, +2486
CeSi2 (P6/mmm) -0.665, +2503
Ce2CuSi2 (C2/m) -0.684, +2518
Ce6Si11 (C2) -0.714, +2539
Ce4Si7 (C2221) -0.728, +2572
Ce10Si17 (Imm2) -0.738, +2591
Ce4Si7 (C2/m) -0.699, +2601
Ce3Si5 (Fdd2) -0.737, +2612
Ce4Si7 (Pmm2) -0.683, +2617
Ce3Si5 (P-62m) -0.725, +2624
Ce3Si5 (Cmcm) -0.711, +2638
Ce2Si3 (Cmcm) -0.740, +2718
Ce2Si3 (P-1) -0.699, +2758
Ce2Si3 (Imm2) -0.672, +2785
Ce3Si4 (Immm) -0.780, +2802
Ce3CuSi2 (Pnma) -0.614, +3065
CeSi (Cmcm) -0.812, +3080
CeSi (Pnma) -0.806, +3087
CeSi (Cmcm) -0.805, +3087
Ce2CuSi (Pmn21) -0.480, +3093
Ce5Si4 (P41212) -0.743, +3390
Ce5Si4 (Pnma) -0.741, +3393
Ce5Si4 (P21/c) -0.735, +3399
Ce5CuSi3 (P63/mcm) -0.525, +3466
Ce4Si3 (I-43d) -0.712, +3491
Ce3Si2 (P4/mbm) -0.696, +3630
Ce5Si3 (I4/mcm) -0.665, +3771
Ce5Si3 (P63/mcm) -0.616, +3820
F2 (C2/c) 0.000, +3857
F2 (Cmce) 0.001, +3858
F2 (C2/m) 0.002, +3859
Ce2Si (Pnma) -0.544, +4072
Ce3Si (I4/mmm) -0.359, +4619
Ce3Si (Pm-3m) -0.359, +4619
Ce3Si (Pm-3m) -0.359, +4620
Ce7Si (Fm-3m) -0.099, +5423
Ce (C2/m) 0.000, +6065
Ce (Fm-3m) 0.000, +6065
Ce (P63/mmc) 0.003, +6068

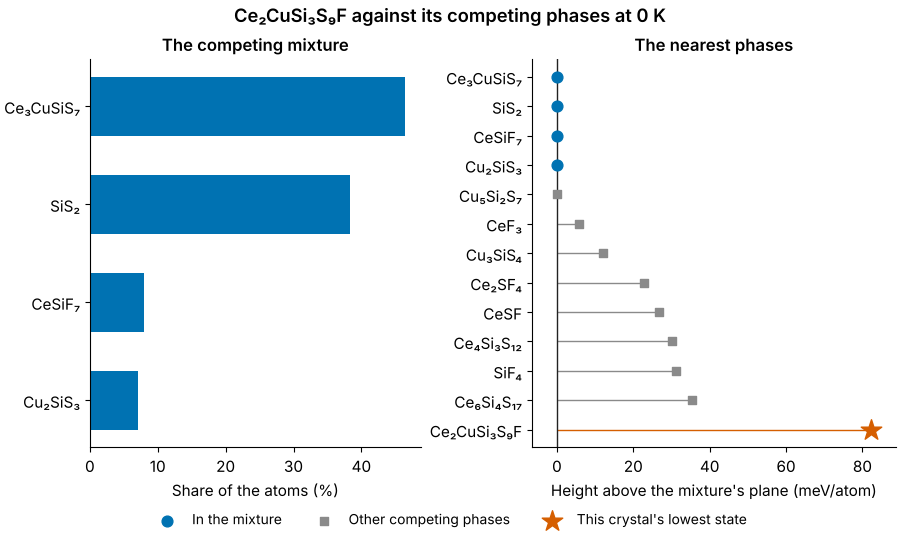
At 0 K the lowest state of Ce2CuSi3S9F lies 82.2 meV/atom above the lowest mixture of the competing phases that were tried, which by shares of the atoms is 46% Ce3CuSiS7, 38% SiS2, 8.0% CeSiF7 and 7.1% Cu2SiS3. On the right, the lowest form of each nearby phase is set against a plane through the mixture's energies. With fewer phases than elements that plane isn't unique, so the other phases' heights depend on its choice.

## The polymorphs against temperature

A polymorph is one ordered structure, or one framework with all its orderings, and states of nearly the same structure count as one. Its free energy is its static energy, with the free energy of its own orderings if it has any, plus harmonic vibrations, which for a framework are interpolated between those of up to three orderings. The symmetry copies of a framework's lowest ordering don't count as entropy in it. Polymorphs don't mix: at each temperature the crystal takes the one of lowest free energy. The harmonic estimate flatters floppy frameworks, above all when hot, and knows nothing of melting. Orderings are worked out for only a few frameworks at most, so any other polymorph has no entropy of mixing, and its free energy is an upper bound.

The polymorphs in order of free energy at 300 K, with the space group (at a tolerance of its own, so it can differ from the other tables') and the volume in Å³/atom of the lowest state, and the energy in meV per atom above the products: static, and then the free energy at 100, 300, 600 and 900 K:
F1, P21, 22.00: +82.2; +80.4, +77.7, +80.1, +82.0 (orderings of one framework)
S29, P21, 22.03: +87.2; +85.2, +82.0, +83.7, +84.9
S13, P1, 22.02: +86.5; +84.9, +82.8, +86.1, +88.9
S10, P1, 21.34: +86.3; +84.7, +83.1, +87.1, +90.6
S58, P1, 21.83: +88.6; +86.5, +83.2, +84.7, +85.6
S56, Pc, 21.82: +88.5; +86.6, +83.6, +85.5, +87.0
S76, P1, 21.84: +89.2; +87.1, +83.8, +85.2, +86.1
S2, P1, 21.27: +85.8; +84.5, +84.0, +89.6, +94.6
S4, P1, 21.29: +85.9; +84.6, +84.1, +89.6, +94.6
S103, Cc, 21.95: +90.5; +88.0, +84.2, +84.8, +85.0
S3, P1, 21.28: +85.9; +84.7, +84.2, +89.9, +95.0
S8, P1, 21.32: +86.1; +84.8, +84.2, +89.7, +94.6
S7, P1, 21.31: +86.0; +84.8, +84.2, +89.8, +94.8
S6, P1, 21.35: +86.0; +84.8, +84.3, +89.8, +94.8
S12, P1, 21.33: +86.5; +85.1, +84.3, +89.5, +94.0
S5, P1, 21.26: +86.0; +84.7, +84.3, +90.0, +95.1
S9, P1, 21.29: +86.1; +84.9, +84.4, +90.0, +95.0
S101, P1, 21.92: +89.7; +87.7, +84.5, +85.5, +86.0 (its lowest state is S87)
S89, P1, 21.89: +89.9; +87.8, +84.6, +86.3, +87.4
S127, P1, 21.95: +91.1; +88.8, +85.3, +86.3, +86.8
S130, Pc, 21.92: +91.2; +89.0, +85.7, +87.0, +87.9
S159, P1, 21.96: +92.3; +90.0, +86.2, +87.0, +87.2
S179, Cc, 21.97: +92.9; +90.5, +86.9, +87.8, +88.2
S1051, P1, 20.84: +117.1; +115.7, +114.3, +118.6, +122.4 (vibrations borrowed from the most alike state)

Would Ce2CuSi3S9F split into other compounds? At each temperature in K, its lowest polymorph, that polymorph's free energy in meV per atom above the products', so that it splits where this is positive, and the reaction:
0 (static): S1, +82.2; 21 Ce2CuSi3S9F → 13 Ce3CuSiS7 + 3 CeSiF7 + 43 SiS2 + 4 Cu2SiS3
300: F1, +77.7; 12 Ce2CuSi3S9F → 8 Ce3CuSiS7 + 2 Cu2SiS3 + 23 SiS2 + 3 SiF4 (gas)
450: F1, +79.0; 12 Ce2CuSi3S9F → 8 Ce3CuSiS7 + 2 Cu2SiS3 + 23 SiS2 + 3 SiF4 (gas)
600: F1, +80.1; 12 Ce2CuSi3S9F → 8 Ce3CuSiS7 + 2 Cu2SiS3 + 23 SiS2 + 3 SiF4 (gas)
750: F1, +81.1; 12 Ce2CuSi3S9F → 8 Ce3CuSiS7 + 2 Cu2SiS3 + 23 SiS2 + 3 SiF4 (gas)
900: F1, +82.0; 12 Ce2CuSi3S9F → 8 Ce3CuSiS7 + 2 Cu2SiS3 + 23 SiS2 + 3 SiF4 (gas)

The products are the lowest mixture of the competing phases at each temperature, as ordered harmonic solids or ideal gases at 1 bar. There are no liquids, so a temperature at which a gas appears is rough. They form no solid solutions, which flatters a hot crystal. Nothing here says how fast it would split. Among the products at 0 K, CeSiF7 came from a known structure with an element swapped. At 300 K, the form of SiS2 that is used had over 1% of imaginary modes in a small supercell, so the products' free energy is rough.

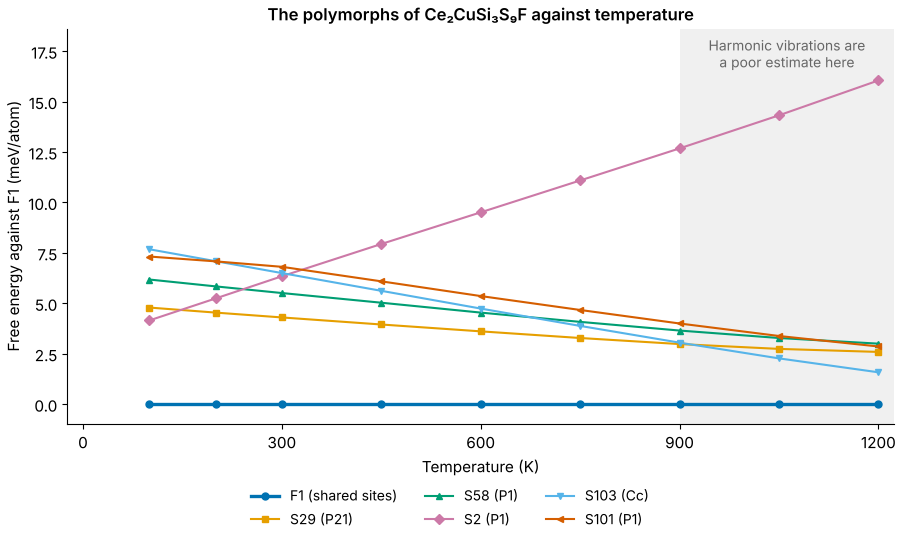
The free energies of the 6 polymorphs that come nearest to the lowest at some temperature up to 900 K, each with harmonic vibrations and any orderings of its own. The lowest is F1 from 100 to 900 K. The next is S29 at 300 K, 4.3 meV/atom higher, and S29 at 900 K, 3.0 meV/atom higher.

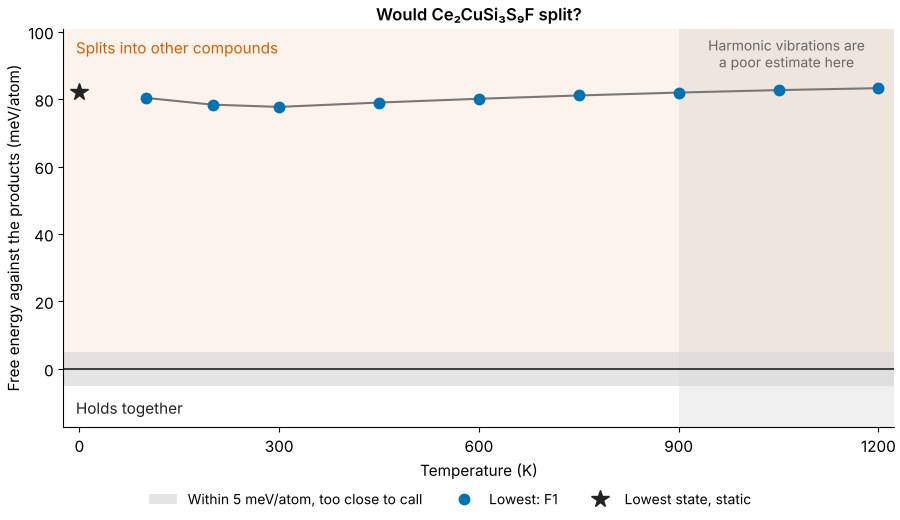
The free energy of the lowest polymorph against the lowest products at each temperature, in the learned potential with harmonic vibrations on both sides. It lies at +77.7 meV/atom at 300 K and +82.0 at 900 K. The products are Ce3CuSiS7, Cu2SiS3, SiS2 and SiF4 gas at 300 K, and the same at 900 K. They form no solid solutions, and nothing is allowed to melt.
